# Absorption with the atoms in motion: Tb2H5Cl, polymorph S1

The nominal charges in Tb2H5Cl are Tb +3, H -1 and Cl -1.

## Absorption with the atoms in motion, of Tb2H5Cl in polymorph S1

Structure: S1 (P1), 48 atoms

Displacing a supercell's atoms lets light drive transitions that the static crystal forbids, by momentum or by symmetry, and it shifts and smears the allowed ones. So the independent-particle spectrum of the main supercell of 144 atoms, from the calculation of the gap against temperature, is compared at rest and as displaced for 300 K. Each is VASP's, in r²SCAN+rVV10 at the held density, on a 3×3×2 mesh of 9 distinct wave vectors, with Gaussians of 0.1 eV. It is used up to 4.67 eV, within which the empty bands cover every transition. The density comes from one wave vector and the mesh need not have the crystal's symmetry, so directions that should be alike can differ a little.

### At rest

The least gap on the mesh is 0.6671 eV. VASP printed these diagonal components:

```
  frequency dependent IMAGINARY DIELECTRIC FUNCTION (independent particle, no local field effects) density-density
     E(ev)      X         Y         Z
    0.000000   -0.000000   -0.000000   -0.000000
    0.100000    0.000000    0.000000    0.000000
    0.200000    0.000000    0.000000    0.000000
    0.300000    0.000000    0.000000    0.000002
    0.400000    0.000000    0.000000    0.000068
    0.500000    0.000000    0.000000    0.004913
    0.600000    0.000000    0.000002    0.050869
    0.700000    0.000001    0.000002    0.071533
    0.800000    0.000000    0.000001    0.013662
    0.900000    0.000001    0.000011    0.000491
    1.000000    0.000009    0.000077    0.000920
    1.100000    0.000008    0.000071    0.000845
    1.200000    0.000001    0.000009    0.000106
    1.300000    0.000001    0.000001    0.000006
    1.400000    0.000055    0.000056    0.000485
    1.500000    0.001297    0.001324    0.011417
    1.600000    0.004325    0.004402    0.037245
    1.700000    0.004415    0.004421    0.024317
    1.800000    0.029563    0.028881    0.034895
    1.900000    0.262410    0.260094    0.091887
    2.000000    0.593088    0.580671    0.093201
    2.100000    0.372536    0.371525    0.100149
    2.200000    0.764786    0.695848    0.315177
    2.300000    2.629027    2.552455    0.221076
    2.400000    3.712540    3.719552    0.106144
    2.500000    1.961469    2.063313    1.166893
    2.600000    0.755694    0.770701    2.883232
    2.700000    3.917948    3.856382    3.573552
    2.800000    4.682574    4.656892    3.116955
    2.900000    1.600459    1.622161    0.496269
    3.000000    1.079545    1.083937    0.040225
    3.100000    2.170483    2.113880    0.058953
    3.200000    5.902019    5.781649    0.203557
    3.300000    5.959201    5.969110    2.387824
    3.400000    2.718172    2.828576    5.724582
    3.500000    2.037009    2.038216    2.657278
    3.600000    3.191208    3.161266    0.857648
    3.700000    2.338426    2.365173    1.863099
    3.800000    2.011551    1.990135    4.369853
    3.900000    5.205940    5.148410    3.855180
    4.000000    7.215957    7.270717    1.252997
    4.100000    5.300014    5.289347    1.357362
    4.200000    4.194419    4.142236    1.928049
    4.300000    7.344800    7.344479    1.923478
    4.400000    8.489972    8.458509    2.286133
    4.500000    6.749319    6.723510    4.380629
    4.600000    5.533891    5.550261    8.108252
```

### At 300 K, pattern 1, forward

The least gap on the mesh is 0.7499 eV. VASP printed these diagonal components:

```
  frequency dependent IMAGINARY DIELECTRIC FUNCTION (independent particle, no local field effects) density-density
     E(ev)      X         Y         Z
    0.000000   -0.000000   -0.000000   -0.000000
    0.100000    0.000000    0.000000    0.000000
    0.200000    0.000000    0.000000    0.000000
    0.300000    0.000000    0.000000    0.000000
    0.400000    0.000000    0.000000    0.000000
    0.500000    0.000068    0.000000    0.000161
    0.600000    0.003662    0.000024    0.008724
    0.700000    0.026924    0.000179    0.064142
    0.800000    0.027002    0.000179    0.064050
    0.900000    0.008686    0.000032    0.009178
    1.000000    0.028467    0.000041    0.002960
    1.100000    0.021723    0.000031    0.002142
    1.200000    0.002256    0.000003    0.000223
    1.300000    0.000118    0.000026    0.000106
    1.400000    0.004356    0.001280    0.005458
    1.500000    0.030773    0.008837    0.042790
    1.600000    0.035358    0.009703    0.062838
    1.700000    0.094508    0.036766    0.043258
    1.800000    0.394446    0.204448    0.047154
    1.900000    0.369722    0.276023    0.071845
    2.000000    0.309082    0.318825    0.125054
    2.100000    0.647238    0.591973    0.206278
    2.200000    1.733424    1.034496    0.318390
    2.300000    2.008812    2.019259    0.446285
    2.400000    1.296030    1.658225    1.134173
    2.500000    1.300710    1.474741    2.342225
    2.600000    1.903352    2.004952    2.001524
    2.700000    2.621778    2.808614    1.778188
    2.800000    3.906230    4.179128    1.294389
    2.900000    3.556687    3.737433    0.859320
    3.000000    3.490267    3.783354    0.695292
    3.100000    3.870004    3.792418    1.232440
    3.200000    3.337649    3.439573    2.643113
    3.300000    4.377704    4.084693    2.536757
    3.400000    3.879830    3.848153    2.026888
    3.500000    3.089725    3.783722    2.208606
    3.600000    3.624147    4.123865    2.879853
    3.700000    4.092181    5.097294    2.834417
    3.800000    4.894173    5.834100    2.986361
    3.900000    5.669127    5.859730    2.842520
    4.000000    5.989975    5.574442    2.710639
    4.100000    5.728667    5.621158    2.856954
    4.200000    5.975474    5.892275    3.525030
    4.300000    5.775474    6.036462    4.113708
    4.400000    5.193730    5.282066    4.148856
    4.500000    4.956028    4.533690    4.291281
    4.600000    4.725678    4.313887    4.204068
```

### At 300 K, pattern 1, reversed

The least gap on the mesh is 0.7150 eV. VASP printed these diagonal components:

```
  frequency dependent IMAGINARY DIELECTRIC FUNCTION (independent particle, no local field effects) density-density
     E(ev)      X         Y         Z
    0.000000    0.000000    0.000000    0.000000
    0.100000    0.000000    0.000000    0.000000
    0.200000    0.000000    0.000000    0.000000
    0.300000    0.000000    0.000000    0.000000
    0.400000    0.000000    0.000000    0.000002
    0.500000    0.000089    0.000074    0.000330
    0.600000    0.002395    0.001993    0.008893
    0.700000    0.008764    0.007295    0.032542
    0.800000    0.004357    0.003671    0.016245
    0.900000    0.000330    0.000933    0.002208
    1.000000    0.000075    0.001373    0.002233
    1.100000    0.000020    0.000509    0.000665
    1.200000    0.000007    0.004513    0.002095
    1.300000    0.000130    0.019851    0.009168
    1.400000    0.004286    0.015359    0.009586
    1.500000    0.029872    0.030189    0.041433
    1.600000    0.062406    0.060894    0.066194
    1.700000    0.120603    0.068293    0.026007
    1.800000    0.339797    0.310659    0.029603
    1.900000    0.464453    0.614956    0.109513
    2.000000    0.531740    0.671466    0.174822
    2.100000    0.642152    0.631351    0.125005
    2.200000    1.974602    2.162142    0.225638
    2.300000    4.824792    5.512625    0.613746
    2.400000    4.875227    3.888187    1.380760
    2.500000    2.037540    1.507634    2.279895
    2.600000    1.235591    1.536345    3.136496
    2.700000    1.946523    1.984648    2.064256
    2.800000    1.986921    2.127540    1.236496
    2.900000    2.222768    2.779328    1.053688
    3.000000    3.620060    3.526077    1.519679
    3.100000    5.212958    4.643526    2.300339
    3.200000    4.826446    4.099520    3.602238
    3.300000    3.159024    2.924527    3.164764
    3.400000    3.179568    3.176677    2.088290
    3.500000    4.136706    3.957523    2.514335
    3.600000    4.803070    3.653243    3.052886
    3.700000    4.837890    4.241696    2.629365
    3.800000    5.100267    4.942203    2.433585
    3.900000    5.410889    5.109209    2.378069
    4.000000    5.638076    5.330056    2.446212
    4.100000    6.130173    6.153050    3.073885
    4.200000    6.375127    6.859151    4.238409
    4.300000    5.888223    5.807870    4.616042
    4.400000    4.570702    4.290891    3.969977
    4.500000    4.148034    4.146930    3.728439
    4.600000    4.292268    4.685707    3.653108
```

### At 300 K, pattern 2, forward

The least gap on the mesh is 0.7874 eV. VASP printed these diagonal components:

```
  frequency dependent IMAGINARY DIELECTRIC FUNCTION (independent particle, no local field effects) density-density
     E(ev)      X         Y         Z
    0.000000    0.000000   -0.000000   -0.000000
    0.100000    0.000000    0.000000    0.000000
    0.200000    0.000000    0.000000    0.000000
    0.300000    0.000000    0.000000    0.000000
    0.400000    0.000000    0.000000    0.000000
    0.500000    0.000003    0.000003    0.000005
    0.600000    0.000288    0.000373    0.000567
    0.700000    0.004480    0.005806    0.008820
    0.800000    0.009464    0.012267    0.018633
    0.900000    0.002716    0.003532    0.005546
    1.000000    0.000165    0.001024    0.013826
    1.100000    0.000740    0.008184    0.125384
    1.200000    0.013061    0.011163    0.157250
    1.300000    0.109697    0.013334    0.031082
    1.400000    0.278199    0.128588    0.011127
    1.500000    0.532797    0.519361    0.024815
    1.600000    0.314665    0.427954    0.045461
    1.700000    0.454693    0.664011    0.160000
    1.800000    1.314843    1.248125    0.334146
    1.900000    0.848705    0.645153    0.280090
    2.000000    0.411708    0.436652    0.210101
    2.100000    0.415967    0.527011    0.171768
    2.200000    0.382201    0.639794    0.277751
    2.300000    0.864926    1.513576    1.218057
    2.400000    2.645555    3.080995    2.100189
    2.500000    4.598342    3.389917    1.697830
    2.600000    3.541977    2.547618    1.602044
    2.700000    2.602760    2.199520    1.380995
    2.800000    2.064369    2.297464    1.060542
    2.900000    2.653449    2.722351    1.321193
    3.000000    2.973620    2.554284    1.530739
    3.100000    3.869490    3.884580    1.724365
    3.200000    4.622268    4.339701    1.983680
    3.300000    4.149497    2.870735    2.148835
    3.400000    3.873180    3.328823    2.926356
    3.500000    4.705039    4.178668    2.780368
    3.600000    5.048357    3.974126    2.448480
    3.700000    5.051575    4.184092    2.512527
    3.800000    5.208126    4.646345    2.100206
    3.900000    5.444934    5.145270    2.342178
    4.000000    5.527516    5.766368    2.743458
    4.100000    5.529248    6.204825    3.359232
    4.200000    5.473946    5.739690    3.978612
    4.300000    5.268263    4.818679    3.875430
    4.400000    5.173737    4.655486    3.806947
    4.500000    4.891350    4.936783    3.901167
    4.600000    4.329963    4.755174    3.732165
```

### At 300 K, pattern 2, reversed

The least gap on the mesh is 0.8442 eV. VASP printed these diagonal components:

```
  frequency dependent IMAGINARY DIELECTRIC FUNCTION (independent particle, no local field effects) density-density
     E(ev)      X         Y         Z
    0.000000    0.000000    0.000000    0.000000
    0.100000    0.000000    0.000000    0.000000
    0.200000    0.000000    0.000000    0.000000
    0.300000    0.000000    0.000000    0.000000
    0.400000    0.000000    0.000000    0.000000
    0.500000    0.000000    0.000000    0.000000
    0.600000    0.000003    0.000008    0.000006
    0.700000    0.000135    0.000364    0.000283
    0.800000    0.000886    0.002389    0.001859
    0.900000    0.000790    0.002130    0.001657
    1.000000    0.000128    0.000274    0.000317
    1.100000    0.001727    0.000840    0.006116
    1.200000    0.012309    0.005962    0.043619
    1.300000    0.011939    0.005786    0.042264
    1.400000    0.003470    0.002189    0.005715
    1.500000    0.040384    0.029377    0.003314
    1.600000    0.126315    0.089348    0.013341
    1.700000    0.092602    0.061321    0.041786
    1.800000    0.208220    0.115571    0.091207
    1.900000    0.342297    0.174346    0.166428
    2.000000    0.546554    0.211540    0.258155
    2.100000    0.957106    0.580832    0.260008
    2.200000    1.545953    1.625841    0.294139
    2.300000    1.972963    1.771840    0.511502
    2.400000    3.096136    2.318690    0.911184
    2.500000    3.385289    4.004205    1.468246
    2.600000    2.083130    2.609579    2.557417
    2.700000    2.468505    1.393282    2.802523
    2.800000    2.784028    1.833217    1.711999
    2.900000    2.460377    2.285631    1.196175
    3.000000    2.775113    2.870446    1.522450
    3.100000    3.450155    3.720543    2.737115
    3.200000    3.988058    3.972472    2.750055
    3.300000    3.643813    3.695661    1.797824
    3.400000    3.138661    3.518212    2.172092
    3.500000    3.396845    3.725843    2.735502
    3.600000    4.531960    4.702247    3.122205
    3.700000    5.148171    5.085495    2.943717
    3.800000    5.095092    5.234048    2.702421
    3.900000    5.355786    5.033389    2.617911
    4.000000    5.752787    5.433814    2.558056
    4.100000    5.489414    5.416825    2.961117
    4.200000    5.314555    5.598943    3.644036
    4.300000    5.343761    5.668379    4.138714
    4.400000    4.968379    5.216773    4.400190
    4.500000    4.691490    4.796881    4.266245
    4.600000    5.040599    4.871338    4.042612
```

### The onset and the weight

VASP's data file has the same curves more finely. Averaged over the three directions, over steps of 0.02 eV, and over each pair of arrangements, they are:

```
E (eV), at rest, pattern 1, pattern 2
0.42 0.0001 0.0000 0.0000
0.44 0.0002 0.0000 0.0000
0.46 0.0004 0.0000 0.0000
0.48 0.0008 0.0000 0.0000
0.50 0.0017 0.0001 0.0000
0.52 0.0031 0.0003 0.0000
0.54 0.0054 0.0006 0.0000
0.56 0.0085 0.0013 0.0000
0.58 0.0125 0.0025 0.0001
0.60 0.0170 0.0043 0.0002
0.62 0.0212 0.0070 0.0004
0.64 0.0246 0.0106 0.0008
0.66 0.0263 0.0148 0.0014
0.68 0.0260 0.0193 0.0022
0.70 0.0237 0.0232 0.0033
0.72 0.0201 0.0260 0.0046
0.74 0.0156 0.0270 0.0058
0.76 0.0113 0.0260 0.0068
0.78 0.0075 0.0232 0.0075
0.80 0.0046 0.0192 0.0076
0.82 0.0026 0.0148 0.0071
0.84 0.0014 0.0107 0.0062
0.86 0.0007 0.0073 0.0051
0.88 0.0003 0.0049 0.0038
0.90 0.0002 0.0036 0.0027
0.92 0.0001 0.0032 0.0019
0.94 0.0001 0.0035 0.0014
0.96 0.0002 0.0042 0.0012
0.98 0.0003 0.0050 0.0016
1.00 0.0003 0.0058 0.0027
1.02 0.0004 0.0063 0.0047
1.04 0.0004 0.0064 0.0078
1.06 0.0004 0.0059 0.0122
1.08 0.0004 0.0052 0.0177
1.10 0.0003 0.0042 0.0238
1.12 0.0003 0.0032 0.0300
1.14 0.0002 0.0023 0.0352
1.16 0.0001 0.0017 0.0389
1.18 0.0001 0.0014 0.0406
1.20 0.0000 0.0015 0.0405
1.22 0.0000 0.0020 0.0391
1.24 0.0000 0.0026 0.0373
1.26 0.0000 0.0034 0.0359
1.28 0.0000 0.0042 0.0352
1.30 0.0000 0.0049 0.0358
1.32 0.0000 0.0053 0.0377
1.34 0.0000 0.0054 0.0413
1.36 0.0000 0.0055 0.0474
1.38 0.0001 0.0058 0.0572
1.40 0.0002 0.0068 0.0719
1.42 0.0005 0.0088 0.0922
1.44 0.0009 0.0123 0.1173
1.46 0.0017 0.0173 0.1449
1.48 0.0029 0.0236 0.1709
1.50 0.0047 0.0306 0.1911
1.52 0.0070 0.0375 0.2022
1.54 0.0095 0.0433 0.2033
1.56 0.0120 0.0473 0.1957
1.58 0.0140 0.0493 0.1830
1.60 0.0152 0.0495 0.1698
1.62 0.0154 0.0487 0.1607
1.64 0.0147 0.0481 0.1603
1.66 0.0134 0.0493 0.1727
1.68 0.0120 0.0544 0.2011
1.70 0.0111 0.0654 0.2468
1.72 0.0112 0.0839 0.3081
1.74 0.0127 0.1106 0.3794
1.76 0.0160 0.1445 0.4511
1.78 0.0218 0.1826 0.5115
1.80 0.0315 0.2207 0.5502
1.82 0.0471 0.2543 0.5611
1.84 0.0709 0.2804 0.5444
1.86 0.1050 0.2983 0.5067
1.88 0.1503 0.3096 0.4583
1.90 0.2051 0.3177 0.4101
1.92 0.2653 0.3253 0.3706
1.94 0.3241 0.3337 0.3447
1.96 0.3737 0.3422 0.3333
1.98 0.4074 0.3496 0.3348
2.00 0.4210 0.3551 0.3462
2.02 0.4141 0.3603 0.3647
2.04 0.3898 0.3691 0.3879
2.06 0.3541 0.3871 0.4153
2.08 0.3152 0.4206 0.4474
2.10 0.2824 0.4757 0.4860
2.12 0.2669 0.5576 0.5330
2.14 0.2802 0.6713 0.5889
2.16 0.3340 0.8214 0.6526
2.18 0.4376 1.0118 0.7218
2.20 0.5951 1.2438 0.7945
2.22 0.8026 1.5130 0.8710
2.24 1.0466 1.8060 0.9550
2.26 1.3073 2.0996 1.0525
2.28 1.5634 2.3632 1.1695
2.30 1.7991 2.5655 1.3104
2.32 2.0074 2.6829 1.4767
2.34 2.1880 2.7071 1.6678
2.36 2.3393 2.6471 1.8817
2.38 2.4521 2.5258 2.1146
2.40 2.5078 2.3718 2.3586
2.42 2.4864 2.2122 2.5990
2.44 2.3781 2.0675 2.8139
2.46 2.1937 1.9510 2.9785
2.48 1.9644 1.8697 3.0721
2.50 1.7330 1.8260 3.0859
2.52 1.5388 1.8177 3.0265
2.54 1.4074 1.8380 2.9129
2.56 1.3493 1.8769 2.7708
2.58 1.3691 1.9234 2.6245
2.60 1.4766 1.9694 2.4918
2.62 1.6927 2.0116 2.3822
2.64 2.0414 2.0516 2.2974
2.66 2.5315 2.0942 2.2336
2.68 3.1353 2.1436 2.1841
2.70 3.7781 2.2010 2.1413
2.72 4.3481 2.2638 2.0999
2.74 4.7262 2.3265 2.0579
2.76 4.8241 2.3825 2.0171
2.78 4.6151 2.4263 1.9824
2.80 4.1414 2.4539 1.9597
2.82 3.4982 2.4631 1.9542
2.84 2.8017 2.4538 1.9686
2.86 2.1559 2.4291 2.0022
2.88 1.6293 2.3967 2.0505
2.90 1.2483 2.3696 2.1065
2.92 1.0028 2.3639 2.1627
2.94 0.8612 2.3960 2.2139
2.96 0.7863 2.4764 2.2603
2.98 0.7491 2.6058 2.3089
3.00 0.7362 2.7737 2.3731
3.02 0.7512 2.9600 2.4683
3.04 0.8101 3.1417 2.6066
3.06 0.9346 3.2990 2.7896
3.08 1.1448 3.4208 3.0056
3.10 1.4542 3.5068 3.2296
3.12 1.8645 3.5642 3.4303
3.14 2.3613 3.6031 3.5790
3.16 2.9105 3.6312 3.6578
3.18 3.4613 3.6503 3.6635
3.20 3.9556 3.6569 3.6066
3.22 4.3450 3.6447 3.5056
3.24 4.6057 3.6087 3.3817
3.26 4.7443 3.5481 3.2546
3.28 4.7888 3.4672 3.1408
3.30 4.7692 3.3745 3.0533
3.32 4.7007 3.2798 3.0012
3.34 4.5781 3.1924 2.9891
3.36 4.3842 3.1194 3.0165
3.38 4.1071 3.0657 3.0770
3.40 3.7542 3.0349 3.1602
3.42 3.3570 3.0300 3.2540
3.44 2.9643 3.0537 3.3479
3.46 2.6272 3.1065 3.4350
3.48 2.3843 3.1852 3.5138
3.50 2.2505 3.2822 3.5870
3.52 2.2152 3.3860 3.6591
3.54 2.2482 3.4847 3.7341
3.56 2.3111 3.5693 3.8131
3.58 2.3695 3.6365 3.8936
3.60 2.4011 3.6890 3.9706
3.62 2.3978 3.7337 4.0381
3.64 2.3631 3.7781 4.0911
3.66 2.3072 3.8283 4.1270
3.68 2.2440 3.8873 4.1468
3.70 2.1908 3.9560 4.1538
3.72 2.1687 4.0334 4.1532
3.74 2.2012 4.1170 4.1505
3.76 2.3099 4.2034 4.1500
3.78 2.5079 4.2876 4.1544
3.80 2.7953 4.3643 4.1647
3.82 3.1566 4.4287 4.1812
3.84 3.5647 4.4781 4.2041
3.86 3.9856 4.5122 4.2347
3.88 4.3846 4.5331 4.2744
3.90 4.7318 4.5446 4.3238
3.92 5.0058 4.5512 4.3822
3.94 5.1948 4.5577 4.4465
3.96 5.2956 4.5685 4.5121
3.98 5.3100 4.5871 4.5744
4.00 5.2416 4.6156 4.6298
4.02 5.0948 4.6550 4.6771
4.04 4.8771 4.7054 4.7176
4.06 4.6026 4.7673 4.7542
4.08 4.2947 4.8412 4.7900
4.10 3.9842 4.9282 4.8268
4.12 3.7045 5.0285 4.8645
4.14 3.4865 5.1404 4.9002
4.16 3.3557 5.2587 4.9300
4.18 3.3317 5.3746 4.9500
4.20 3.4298 5.4758 4.9575
4.22 3.6588 5.5484 4.9521
4.24 4.0159 5.5795 4.9356
4.26 4.4800 5.5604 4.9113
4.28 5.0070 5.4890 4.8825
4.30 5.5330 5.3708 4.8522
4.32 5.9879 5.2178 4.8220
4.34 6.3137 5.0463 4.7923
4.36 6.4819 4.8734 4.7627
4.38 6.5005 4.7137 4.7331
4.40 6.4080 4.5779 4.7036
4.42 6.2582 4.4713 4.6750
4.44 6.1043 4.3945 4.6481
4.46 5.9876 4.3442 4.6235
4.48 5.9345 4.3151 4.6013
4.50 5.9556 4.3013 4.5807
4.52 6.0460 4.2975 4.5605
4.54 6.1820 4.2993 4.5392
4.56 6.3213 4.3037 4.5158
4.58 6.4084 4.3085 4.4899
4.60 6.3881 4.3123 4.4619
4.62 6.2221 4.3145 4.4332
4.64 5.9027 4.3150 4.4056
```

Each is summed from zero, a row standing for 0.01 eV on either side, and the table gives the photon energy by which the area reaches each value. Areas are used since the mesh leaves spikes in the curve itself.

| Area under ε₂ from zero (eV) | Reached at rest by (eV) | At 300 K, pattern 1 (eV) | At 300 K, pattern 2 (eV) | Shift (meV) |
| --- | --- | --- | --- | --- |
| 0.01 | 1.824 | 1.538 | 1.305 | −403 ± 117 |
| 0.03 | 1.942 | 1.794 | 1.512 | −289 ± 141 |
| 0.1 | 2.140 | 2.019 | 1.789 | −236 ± 115 |
| 0.3 | 2.330 | 2.255 | 2.205 | −100 ± 25 |
| 1 | 2.678 | 2.571 | 2.546 | −119 ± 13 |
| 3 | 3.369 | 3.292 | 3.313 | −67 ± 11 |

The area in each window, in eV, shows how the motion changes the absorption there.

| Window (eV) | At rest | At 300 K |
| --- | --- | --- |
| 0.5 to 1.0 | 0.0047 | 0.0034 ± 0.0019 |
| 1.0 to 1.5 | 0.0002 | 0.0148 ± 0.0115 |
| 1.5 to 2.0 | 0.0476 | 0.1247 ± 0.0399 |
| 2.0 to 2.5 | 0.6357 | 0.7222 ± 0.0536 |
| 2.5 to 3.0 | 1.1788 | 1.1297 ± 0.0090 |
| 3.0 to 3.5 | 1.5450 | 1.6332 ± 0.0303 |
| 3.5 to 4.0 | 1.5881 | 2.0631 ± 0.0098 |
| 4.0 to 4.5 | 2.4886 | 2.4400 ± 0.0427 |

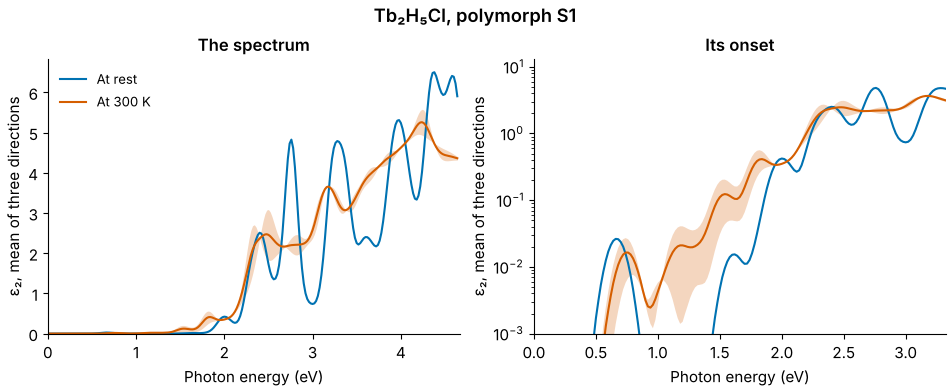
The imaginary part of the permittivity in a supercell of 144 atoms, at rest and displaced as at 300 K, on a linear and a logarithmic scale. The shading spans the two pairs of arrangements. Both curves have the same Gaussian smearing of 0.1 eV.

### Limits

The mesh's least gap at rest is 0.67 eV, against 0.67 eV at the wave vectors where the gap's shift is followed. A mesh this coarse can leave false peaks in either curve, and no finer one was tried.

The smallest areas can follow the smearing's tail and each arrangement's outermost levels, whose least gaps on the mesh are 0.75, 0.71, 0.79 and 0.84 eV. Those depend on the supercell's size, so these shifts aren't the gap's.

Electrons and holes don't interact, the gap is that of r²SCAN+rVV10, and spin–orbit coupling, thermal expansion and polar waves longer than the supercell are left out.

The bars are half the difference between two pairs of arrangements, and at least one in the last digit. They cover sampling alone, and two pairs can agree by chance.

The displacements are those of PET-MAD's harmonic phonons, and DFT's restoring work on them is 1.36 times the harmonic one.

### Wall time and hardware

VASP, r²SCAN+rVV10, self-consistent density and optical spectrum of a supercell of 144 atoms: 20 min of wall time in one run, on 60 virtual x86-64 CPUs of shared hosts, with one rank on each or on every other one
VASP, r²SCAN+rVV10, self-consistent density and optical spectrum of a supercell of 144 atoms: a median of 34.5 min of wall time each (30 to 37 over 4 runs, to the nearest minute), on 16 virtual x86-64 CPUs of shared hosts
